# The orderings of Zn5Fe5Co5Br24O3 on framework F1

The nominal charges in Zn5Fe5Co5Br24O3 are Zn +2, Fe +2, Co +2, Br -1 and O -2. This lists ways in which its elements can be arranged on one framework, each relaxed, atoms and cell together. These energies come from a learned interatomic potential, not from DFT, and are for static structures at zero pressure.

Framework F1 was taken from state S1. In its cell of 42 atoms, Fe, Co and Zn share sites, which gives 756756 arrangements. With the shared sites taken as alike it has space group P1, and 1 symmetry operations map the cell on itself. 4082 distinct ones were relaxed. A lattice cluster expansion proposed most of them, by importance sampling, but every energy is the potential's own.

The mean cell, in Å and degrees: a 6.459, b 6.451, c 27.662, α 87.0, β 88.9, γ 59.8
Its other atoms, in fractional coordinates:
Br 0.016 0.733 0.778
Br 0.652 0.223 0.225
Br 0.323 0.530 0.331
Br 0.013 0.426 0.672
Br 0.334 0.823 0.449
Br 0.006 0.797 0.555
Br 0.003 0.243 0.054
Br 0.974 0.374 0.923
Br 0.350 0.069 0.778
Br 0.985 0.554 0.226
Br 0.656 0.863 0.331
Br 0.346 0.760 0.672
Br 0.668 0.156 0.449
Br 0.339 0.130 0.555
Br 0.293 0.552 0.107
Br 0.322 0.738 0.889
Br 0.685 0.400 0.778
Br 0.316 0.890 0.225
Br 0.989 0.196 0.332
Br 0.679 0.094 0.672
Br 0.001 0.490 0.449
Br 0.673 0.463 0.555
Br 0.658 0.906 0.114
Br 0.660 0.073 0.897
O 0.057 0.772 0.997
O 0.508 0.326 0.999
O 0.564 0.808 0.008
The shared sites:
1 0.653 0.543 0.278
2 0.336 0.477 0.502
3 0.987 0.877 0.278
4 0.839 0.109 0.976
5 0.003 0.143 0.502
6 0.682 0.746 0.725
7 0.015 0.081 0.725
8 0.670 0.810 0.502
9 0.320 0.209 0.278
10 0.348 0.413 0.725
11 0.387 0.653 0.030
12 0.605 0.773 0.939
13 0.893 0.678 0.047
14 0.251 0.501 0.951
15 0.431 0.127 0.043

Each line gives the elements on the shared sites in that order, the space group before relaxing if it isn't P1, the number of arrangements that symmetry makes the same as this one, the relaxed volume in Å³/atom, and the energy in meV per atom above the lowest state of Zn5Fe5Co5Br24O3 that the search found. These are the 100 lowest of the 4082, in no order.

Fe Fe Co Fe Co Fe Co Fe Co Co Zn Zn Zn Zn Zn, ×1, 23.70, +0.2
Fe Co Fe Fe Fe Co Co Co Fe Co Zn Zn Zn Zn Zn, ×1, 23.68, 0.0
Fe Co Fe Fe Co Co Co Fe Fe Co Zn Zn Zn Zn Zn, ×1, 23.68, 0.0
Fe Fe Co Fe Fe Fe Co Co Co Co Zn Zn Zn Zn Zn, ×1, 23.70, +0.2
Fe Co Fe Fe Co Co Co Co Fe Fe Zn Zn Zn Zn Zn, ×1, 23.68, +0.1
Co Fe Fe Fe Co Fe Co Co Fe Co Zn Zn Zn Zn Zn, ×1, 23.69, +0.1
Fe Fe Fe Fe Co Fe Co Co Co Co Zn Zn Zn Zn Zn, ×1, 23.69, +0.1
Fe Co Co Fe Fe Co Co Co Fe Fe Zn Zn Zn Zn Zn, ×1, 23.68, +0.1
Co Fe Co Fe Fe Fe Co Co Fe Co Zn Zn Zn Zn Zn, ×1, 23.69, +0.2
Fe Co Co Fe Fe Co Co Fe Fe Co Zn Zn Zn Zn Zn, ×1, 23.68, 0.0
Co Fe Co Fe Co Fe Co Co Fe Fe Zn Zn Zn Zn Zn, ×1, 23.69, +0.3
Co Co Fe Fe Fe Co Co Fe Co Fe Zn Zn Zn Zn Zn, ×1, 23.69, +0.2
Fe Co Co Fe Co Co Co Fe Fe Fe Zn Zn Zn Zn Zn, ×1, 23.69, +0.1
Co Fe Co Fe Co Fe Co Fe Fe Co Zn Zn Zn Zn Zn, ×1, 23.70, +0.2
Co Fe Fe Fe Fe Co Co Co Fe Co Zn Zn Zn Zn Zn, ×1, 23.68, 0.0
Fe Fe Co Fe Co Co Co Fe Co Fe Zn Zn Zn Zn Zn, ×1, 23.69, +0.2
Fe Fe Co Fe Fe Co Co Co Co Fe Zn Zn Zn Zn Zn, ×1, 23.70, +0.2
Fe Co Fe Fe Co Fe Co Co Fe Co Zn Zn Zn Zn Zn, ×1, 23.68, +0.1
Co Fe Fe Fe Co Co Co Co Fe Fe Zn Zn Zn Zn Zn, ×1, 23.68, +0.1
Co Fe Fe Fe Co Co Co Fe Fe Co Zn Zn Zn Zn Zn, ×1, 23.68, 0.0
Fe Fe Co Fe Fe Co Co Fe Co Co Zn Zn Zn Zn Zn, ×1, 23.69, +0.1
Co Fe Co Fe Fe Co Co Fe Fe Co Zn Zn Zn Zn Zn, ×1, 23.69, +0.1
Fe Fe Fe Fe Co Co Co Fe Co Co Zn Zn Zn Zn Zn, ×1, 23.69, 0.0
Fe Fe Fe Fe Co Co Co Co Co Fe Zn Zn Zn Zn Zn, ×1, 23.68, +0.1
Fe Co Co Fe Fe Fe Co Co Fe Co Zn Zn Zn Zn Zn, ×1, 23.69, +0.1
Co Fe Co Fe Fe Co Co Co Fe Fe Zn Zn Zn Zn Zn, ×1, 23.69, +0.2
Co Co Fe Fe Fe Fe Co Fe Co Co Zn Zn Zn Zn Zn, ×1, 23.69, +0.2
Fe Co Co Fe Co Fe Co Fe Fe Co Zn Zn Zn Zn Zn, ×1, 23.69, +0.2
Co Fe Co Fe Co Co Co Fe Fe Fe Zn Zn Zn Zn Zn, ×1, 23.69, +0.2
Fe Co Co Fe Co Fe Co Co Fe Fe Zn Zn Zn Zn Zn, ×1, 23.69, +0.2
Fe Fe Fe Fe Fe Co Co Co Co Co Zn Zn Zn Zn Zn, ×1, 23.69, 0.0
Co Co Fe Fe Fe Fe Co Co Co Fe Zn Zn Zn Zn Zn, ×1, 23.69, +0.3
Co Fe Fe Fe Co Co Co Fe Co Fe Zn Zn Zn Zn Zn, ×1, 23.69, +0.2
Fe Co Fe Fe Co Fe Co Fe Co Co Zn Zn Zn Zn Zn, ×1, 23.69, +0.1
Co Co Co Fe Fe Fe Co Fe Fe Co Zn Zn Zn Zn Zn, ×1, 23.70, +0.2
Co Co Co Fe Fe Fe Co Co Fe Fe Zn Zn Zn Zn Zn, ×1, 23.69, +0.3
Fe Fe Co Fe Fe Co Co Co Fe Co Zn Zn Zn Zn Zn, ×1, 23.69, 0.0
Fe Fe Co Fe Co Co Co Fe Fe Co Zn Zn Zn Zn Zn, ×1, 23.69, 0.0
Co Fe Fe Fe Fe Co Co Fe Co Co Zn Zn Zn Zn Zn, ×1, 23.69, +0.1
Co Fe Fe Fe Fe Co Co Co Co Fe Zn Zn Zn Zn Zn, ×1, 23.69, +0.2
Fe Co Fe Fe Fe Fe Co Co Co Co Zn Zn Zn Zn Zn, ×1, 23.69, +0.1
Fe Fe Co Fe Co Co Co Co Fe Fe Zn Zn Zn Zn Zn, ×1, 23.69, +0.1
Co Co Fe Fe Fe Fe Co Co Fe Co Zn Zn Zn Zn Zn, ×1, 23.68, +0.1
Co Co Fe Fe Co Fe Co Co Fe Fe Zn Zn Zn Zn Zn, ×1, 23.69, +0.2
Fe Fe Fe Fe Co Co Co Co Fe Co Zn Zn Zn Zn Zn, ×1, 23.68, 0.0
Fe Co Co Fe Fe Fe Co Fe Co Co Zn Zn Zn Zn Zn, ×1, 23.70, +0.2
Co Co Fe Fe Co Fe Co Fe Fe Co Zn Zn Zn Zn Zn, ×1, 23.69, +0.1
Co Fe Fe Fe Co Fe Co Fe Co Co Zn Zn Zn Zn Zn, ×1, 23.69, +0.2
Fe Co Fe Fe Co Co Co Fe Co Fe Zn Zn Zn Zn Zn, ×1, 23.69, +0.1
Co Co Co Fe Fe Co Co Fe Fe Fe Zn Zn Zn Zn Zn, ×1, 23.69, +0.2
Co Fe Fe Fe Fe Fe Co Co Co Co Zn Zn Zn Zn Zn, ×1, 23.69, +0.2
Fe Co Fe Fe Fe Co Co Co Co Fe Zn Zn Zn Zn Zn, ×1, 23.69, +0.1
Fe Fe Co Fe Co Fe Co Co Fe Co Zn Zn Zn Zn Zn, ×1, 23.69, +0.1
Fe Co Fe Fe Fe Co Co Fe Co Co Zn Zn Zn Zn Zn, ×1, 23.69, 0.0
Co Co Fe Fe Fe Co Co Fe Fe Co Zn Zn Zn Zn Zn, ×1, 23.68, 0.0
Co Co Fe Fe Fe Co Co Co Fe Fe Zn Zn Zn Zn Zn, ×1, 23.68, +0.1
Fe Co Co Fe Fe Co Co Fe Co Fe Zn Zn Zn Zn Zn, ×1, 23.69, +0.2
Co Co Fe Fe Co Co Co Fe Fe Fe Zn Zn Zn Zn Zn, ×1, 23.69, +0.1
Co Co Fe Fe Co Fe Fe Co Fe Co Zn Zn Zn Zn Zn, ×1, 23.69, +0.2
Fe Co Co Fe Fe Fe Fe Co Co Co Zn Zn Zn Zn Zn, ×1, 23.70, +0.3
Fe Co Co Fe Co Fe Fe Fe Co Co Zn Zn Zn Zn Zn, ×1, 23.70, +0.4
Co Fe Fe Fe Fe Co Fe Co Co Co Zn Zn Zn Zn Zn, ×1, 23.69, +0.2
Fe Fe Co Fe Co Co Fe Co Fe Co Zn Zn Zn Zn Zn, ×1, 23.68, +0.1
Co Co Co Fe Co Fe Fe Fe Fe Co Zn Zn Zn Zn Zn, ×1, 23.69, +0.3
Co Co Co Fe Fe Fe Fe Co Fe Co Zn Zn Zn Zn Zn, ×1, 23.69, +0.3
Fe Co Fe Fe Co Fe Fe Co Co Co Zn Zn Zn Zn Zn, ×1, 23.69, +0.2
Co Fe Fe Fe Co Co Fe Co Co Fe Zn Zn Zn Zn Zn, ×1, 23.70, +0.3
Co Fe Fe Fe Co Co Fe Fe Co Co Zn Zn Zn Zn Zn, ×1, 23.69, +0.2
Co Co Fe Fe Co Co Fe Co Fe Fe Zn Zn Zn Zn Zn, ×1, 23.68, +0.2
Fe Co Co Fe Fe Co Fe Co Co Fe Zn Zn Zn Zn Zn, ×1, 23.69, +0.3
Fe Co Co Fe Fe Co Fe Fe Co Co Zn Zn Zn Zn Zn, ×1, 23.69, +0.2
Co Co Fe Fe Co Co Fe Fe Fe Co Zn Zn Zn Zn Zn, ×1, 23.68, +0.1
Co Co Fe Fe Fe Co Fe Co Fe Co Zn Zn Zn Zn Zn, ×1, 23.68, +0.1
Fe Co Co Fe Co Co Fe Fe Co Fe Zn Zn Zn Zn Zn, ×1, 23.70, +0.3
Co Co Co Fe Co Co Fe Fe Fe Fe Zn Zn Zn Zn Zn, ×1, 23.69, +0.3
Fe Co Fe Fe Fe Co Fe Co Co Co Zn Zn Zn Zn Zn, ×1, 23.69, +0.1
Fe Co Fe Fe Co Co Fe Fe Co Co Zn Zn Zn Zn Zn, ×1, 23.69, +0.1
Co Co Co Fe Fe Co Fe Fe Fe Co Zn Zn Zn Zn Zn, ×1, 23.69, +0.2
Co Co Co Fe Fe Co Fe Co Fe Fe Zn Zn Zn Zn Zn, ×1, 23.69, +0.3
Fe Co Fe Fe Co Co Fe Co Co Fe Zn Zn Zn Zn Zn, ×1, 23.69, +0.2
Co Co Fe Fe Fe Co Fe Fe Co Co Zn Zn Zn Zn Zn, ×1, 23.69, +0.2
Fe Co Co Fe Co Co Fe Fe Fe Co Zn Zn Zn Zn Zn, ×1, 23.68, +0.1
Co Fe Co Fe Co Fe Fe Co Fe Co Zn Zn Zn Zn Zn, ×1, 23.69, +0.3
Fe Co Co Fe Co Co Fe Co Fe Fe Zn Zn Zn Zn Zn, ×1, 23.69, +0.2
Co Co Fe Fe Fe Co Fe Co Co Fe Zn Zn Zn Zn Zn, ×1, 23.69, +0.3
Co Co Fe Fe Co Co Fe Fe Co Fe Zn Zn Zn Zn Zn, ×1, 23.69, +0.3
Fe Co Co Fe Fe Co Fe Co Fe Co Zn Zn Zn Zn Zn, ×1, 23.68, +0.1
Fe Co Fe Fe Co Co Fe Co Fe Co Zn Zn Zn Zn Zn, ×1, 23.68, +0.1
Fe Fe Co Fe Co Fe Fe Co Co Co Zn Zn Zn Zn Zn, ×1, 23.70, +0.3
Co Fe Co Fe Co Co Fe Co Fe Fe Zn Zn Zn Zn Zn, ×1, 23.69, +0.3
Fe Co Co Fe Co Fe Fe Co Fe Co Zn Zn Zn Zn Zn, ×1, 23.69, +0.2
Co Co Fe Fe Fe Fe Fe Co Co Co Zn Zn Zn Zn Zn, ×1, 23.70, +0.3
Co Fe Co Fe Co Co Fe Fe Fe Co Zn Zn Zn Zn Zn, ×1, 23.69, +0.2
Fe Fe Fe Fe Co Co Fe Co Co Co Zn Zn Zn Zn Zn, ×1, 23.69, +0.1
Co Fe Co Fe Fe Co Fe Co Fe Co Zn Zn Zn Zn Zn, ×1, 23.69, +0.2
Co Co Fe Fe Co Fe Fe Fe Co Co Zn Zn Zn Zn Zn, ×1, 23.70, +0.3
Fe Fe Co Fe Fe Co Fe Co Co Co Zn Zn Zn Zn Zn, ×1, 23.69, +0.2
Co Fe Fe Fe Co Co Fe Co Fe Co Zn Zn Zn Zn Zn, ×1, 23.68, +0.1
Fe Fe Co Fe Co Co Fe Fe Co Co Zn Zn Zn Zn Zn, ×1, 23.69, +0.2
Fe Fe Co Fe Co Co Fe Co Co Fe Zn Zn Zn Zn Zn, ×1, 23.69, +0.3

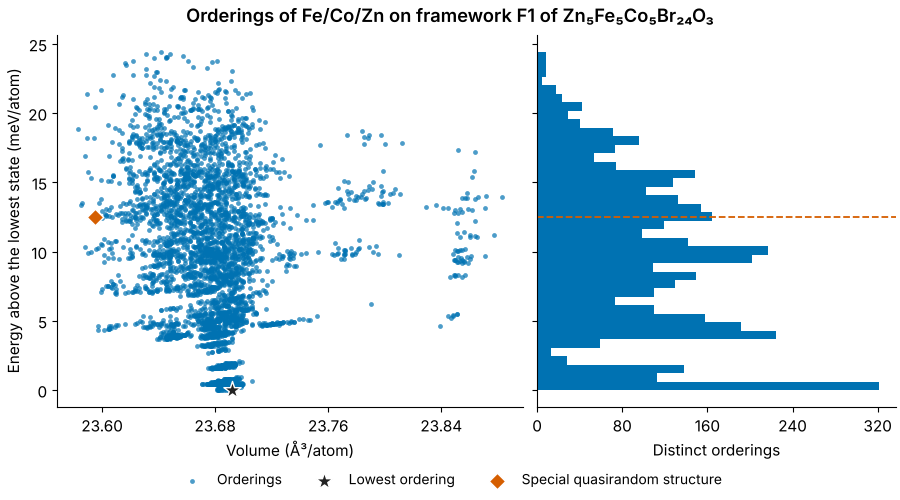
A sample of 4,082 orderings of Fe/Co/Zn in the 42-atom cell of framework F1, weighted towards low energies, lies from 0.0 to +24.4 meV/atom once relaxed. The special quasirandom structure lies at +12.5.
